# Thermoelectric transport: Cs5NaSb2O8, polymorph F2-1

The bands are VASP's, in r²SCAN, with a Hubbard U where the polymorph has one.

The nominal charges in Cs5NaSb2O8 are Cs +1, Na +1, Sb +5 and O -2.

## Thermoelectric transport in Cs5NaSb2O8 (F2-1)

The values are those of state F2-2, which stands for the polymorph. The bands, and any rates of scattering, are those of the calculation of the carriers.

### From the bands alone

The Seebeck coefficient S is the mean entropy that a carrier takes with it, over its charge. It depends on how the time between collisions changes with energy, and not on its size, so with few carriers, all of one kind, the bands nearly settle it. Rigid bands are filled to each doping. Two simple models show how much it hangs on the scattering: one time for all carriers, and a rate in proportion to the density of states, as sound waves give. σ/τ is the conductivity for each second of that one time. A mean S is tr(σS)/tr σ, in which each direction counts by its conductivity, so off-diagonal terms can put it outside the three entries shown. The second model's rate can turn the sign of S, which is that model's doing and no prediction. Where heat excites about as many carriers as the doping gives, electrons and holes cancel in S, which then hangs on the gap and on the ratio of their times.

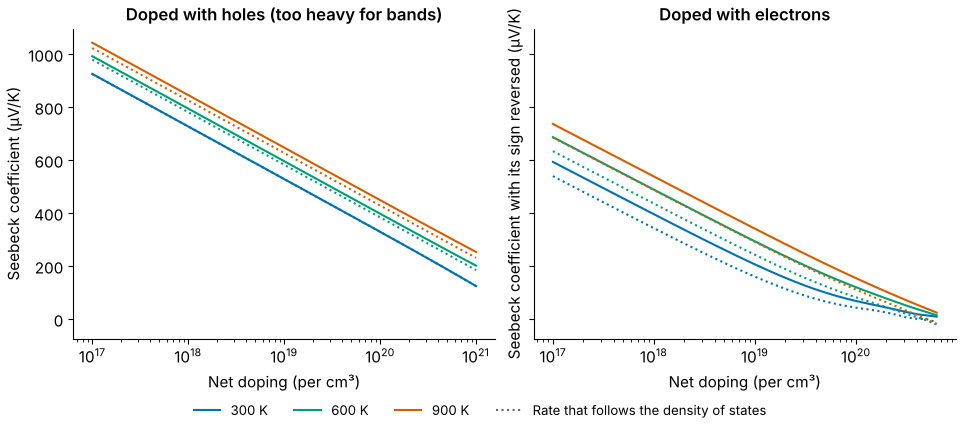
The Seebeck coefficient of Cs5NaSb2O8 (F2-1) from its bands alone, for grains side by side. Solid lines give every carrier the same time between collisions, and dotted ones a rate of scattering in proportion to the density of states. Where the carriers are too heavy for bands, the values are only formal.

With holes, which are too heavy for band transport, so that these are formal values, BoltzTraP2's sums give the following, with S in μV/K:

| T (K) | Net doping per cm³ | Fermi level into the band (eV) | S xx | S yy | S zz | Mean S | Mean S in the second model | σ/τ (S/(m s)) |
| --- | --- | --- | --- | --- | --- | --- | --- | --- |
| 300 | 10¹⁷ | −0.250 | +967 | +926 | +957 | +925 | +925 | 6.13×10¹³ |
| 300 | 3×10¹⁷ | −0.221 | +872 | +832 | +863 | +831 | +831 | 1.84×10¹⁴ |
| 300 | 10¹⁸ | −0.190 | +769 | +728 | +759 | +727 | +727 | 6.13×10¹⁴ |
| 300 | 3×10¹⁸ | −0.162 | +674 | +633 | +665 | +633 | +632 | 1.84×10¹⁵ |
| 300 | 10¹⁹ | −0.130 | +571 | +530 | +561 | +529 | +529 | 6.11×10¹⁵ |
| 300 | 3×10¹⁹ | −0.102 | +476 | +435 | +466 | +434 | +434 | 1.83×10¹⁶ |
| 300 | 10²⁰ | −0.070 | +373 | +330 | +363 | +330 | +329 | 5.98×10¹⁶ |
| 300 | 3×10²⁰ | −0.040 | +281 | +234 | +269 | +233 | +233 | 1.71×10¹⁷ |
| 300 | 10²¹ | −0.003 | +187 | +125 | +168 | +125 | +124 | 4.72×10¹⁷ |
| 600 | 10¹⁷ | −0.540 | +1058 | +981 | +1043 | +992 | +979 | 2.93×10¹³ |
| 600 | 3×10¹⁷ | −0.483 | +965 | +887 | +949 | +898 | +885 | 8.78×10¹³ |
| 600 | 10¹⁸ | −0.420 | +861 | +783 | +846 | +795 | +781 | 2.93×10¹⁴ |
| 600 | 3×10¹⁸ | −0.364 | +766 | +689 | +751 | +700 | +686 | 8.78×10¹⁴ |
| 600 | 10¹⁹ | −0.301 | +663 | +585 | +647 | +596 | +583 | 2.92×10¹⁵ |
| 600 | 3×10¹⁹ | −0.244 | +568 | +490 | +553 | +502 | +488 | 8.74×10¹⁵ |
| 600 | 10²⁰ | −0.182 | +465 | +386 | +450 | +398 | +384 | 2.88×10¹⁶ |
| 600 | 3×10²⁰ | −0.123 | +371 | +291 | +356 | +304 | +289 | 8.40×10¹⁶ |
| 600 | 10²¹ | −0.056 | +269 | +186 | +255 | +202 | +185 | 2.53×10¹⁷ |
| 900 | 10¹⁷ | −0.848 | +1096 | +1021 | +1090 | +1043 | +1023 | 1.88×10¹³ |
| 900 | 3×10¹⁷ | −0.763 | +1002 | +926 | +996 | +949 | +929 | 5.63×10¹³ |
| 900 | 10¹⁸ | −0.669 | +899 | +823 | +893 | +846 | +825 | 1.88×10¹⁴ |
| 900 | 3×10¹⁸ | −0.584 | +804 | +728 | +798 | +751 | +731 | 5.63×10¹⁴ |
| 900 | 10¹⁹ | −0.491 | +701 | +625 | +694 | +647 | +627 | 1.88×10¹⁵ |
| 900 | 3×10¹⁹ | −0.405 | +606 | +530 | +600 | +553 | +532 | 5.62×10¹⁵ |
| 900 | 10²⁰ | −0.312 | +502 | +426 | +496 | +449 | +429 | 1.86×10¹⁶ |
| 900 | 3×10²⁰ | −0.225 | +408 | +331 | +402 | +355 | +334 | 5.49×10¹⁶ |
| 900 | 10²¹ | −0.128 | +304 | +228 | +300 | +254 | +231 | 1.72×10¹⁷ |

With four different tenths of the k-points left out of the fit, the mean S at 300 K and 10¹⁹ holes per cm³ is +528.3, +528.1, +528.1 and +528.0.

With electrons, BoltzTraP2's sums give the following, with S in μV/K:

| T (K) | Net doping per cm³ | Fermi level into the band (eV) | S xx | S yy | S zz | Mean S | Mean S in the second model | σ/τ (S/(m s)) |
| --- | --- | --- | --- | --- | --- | --- | --- | --- |
| 300 | 10¹⁷ | −0.113 | −594 | −592 | −593 | −593 | −540 | 5.80×10¹⁵ |
| 300 | 3×10¹⁷ | −0.085 | −500 | −498 | −499 | −499 | −445 | 1.74×10¹⁶ |
| 300 | 10¹⁸ | −0.053 | −397 | −395 | −396 | −396 | −343 | 5.79×10¹⁶ |
| 300 | 3×10¹⁸ | −0.022 | −304 | −303 | −303 | −303 | −252 | 1.73×10¹⁷ |
| 300 | 10¹⁹ | +0.016 | −207 | −207 | −206 | −207 | −160 | 5.71×10¹⁷ |
| 300 | 3×10¹⁹ | +0.064 | −129 | −131 | −128 | −129 | −91 | 1.67×10¹⁸ |
| 300 | 10²⁰ | +0.154 | −65 | −71 | −69 | −69 | −43 | 5.32×10¹⁸ |
| 300 | 3×10²⁰ | +0.312 | −36 | −34 | −15 | −29 | −9 | 1.47×10¹⁹ |
| 600 | 10¹⁷ | −0.283 | −686 | −690 | −684 | −687 | −634 | 5.50×10¹⁵ |
| 600 | 3×10¹⁷ | −0.226 | −592 | −596 | −589 | −592 | −539 | 1.65×10¹⁶ |
| 600 | 10¹⁸ | −0.164 | −488 | −492 | −486 | −489 | −436 | 5.50×10¹⁶ |
| 600 | 3×10¹⁸ | −0.105 | −394 | −398 | −392 | −395 | −343 | 1.65×10¹⁷ |
| 600 | 10¹⁹ | −0.038 | −293 | −297 | −290 | −294 | −243 | 5.46×10¹⁷ |
| 600 | 3×10¹⁹ | +0.033 | −205 | −210 | −202 | −206 | −159 | 1.62×10¹⁸ |
| 600 | 10²⁰ | +0.139 | −121 | −126 | −114 | −121 | −82 | 5.19×10¹⁸ |
| 600 | 3×10²⁰ | +0.302 | −64 | −61 | −33 | −54 | −22 | 1.38×10¹⁹ |
| 900 | 10¹⁷ | −0.476 | −738 | −742 | −729 | −737 | −685 | 5.18×10¹⁵ |
| 900 | 3×10¹⁷ | −0.390 | −644 | −647 | −634 | −642 | −591 | 1.55×10¹⁶ |
| 900 | 10¹⁸ | −0.297 | −540 | −544 | −530 | −538 | −487 | 5.18×10¹⁶ |
| 900 | 3×10¹⁸ | −0.210 | −446 | −449 | −436 | −444 | −393 | 1.55×10¹⁷ |
| 900 | 10¹⁹ | −0.113 | −343 | −347 | −333 | −341 | −291 | 5.15×10¹⁷ |
| 900 | 3×10¹⁹ | −0.017 | −252 | −255 | −241 | −250 | −202 | 1.53×10¹⁸ |
| 900 | 10²⁰ | +0.112 | −159 | −160 | −143 | −155 | −111 | 4.87×10¹⁸ |
| 900 | 3×10²⁰ | +0.285 | −83 | −78 | −59 | −75 | −36 | 1.25×10¹⁹ |

With four different tenths of the k-points left out of the fit, the mean S at 300 K and 10¹⁹ electrons per cm³ is −206.1, −206.2, −208.0 and −206.1.

### Limits

The error bar on a Seebeck coefficient from the bands alone is its largest change when a tenth of the k-points is left out of the fit. That covers the sampling alone, and not the functional or the model. No power factor is given for holes. The holes' conductivity mass is over 3 electron masses, so they would go only about an atomic spacing between collisions, and band transport doesn't describe them. No power factor is given for electrons. It would need the static permittivity and the elastic constants of this cell from DFT. The holes are so heavy that they may hop, and the Seebeck coefficient of a band then doesn't apply. The bands are taken as rigid, and as they are at 0 K. Whether the crystal can be doped so far, or survives these temperatures, isn't decided here.
